# The statistical mechanics of Si3SnGeO9

The nominal charges in Si3SnGeO9 are Si +4, Sn +2, Ge +4 and O -2. This works out the orderings within each of its polymorphs, which polymorph is lowest at each temperature, and whether it would split into other compounds. These energies come from a learned interatomic potential, not from DFT, and are for static structures at zero pressure. Heights are in meV per atom above the lowest state that the search found. A structure is given by its space group, its conventional cell in Å and degrees, and one atom of each site, with its Wyckoff position and fractional coordinates. Wave vectors and meshes refer to the primitive cell that was calculated, which isn't always the one printed. An atom's neighbours are those within 1.2 times the distance of its nearest, with each distance scaled by the two atoms' covalent radii, and any within the sum of those radii.

## Exchanges

The energy in eV to exchange two atoms and relax, from the cheapest to the dearest exchange tried:
In S1, in a cell of 56 atoms: Si with Ge, 0.04 to 0.14; Si with Sn, 4.86 to 5.05; Ge with Sn, 1.64 to 1.70.
In S44, in a cell of 56 atoms: Si with Ge, 0.02 to 0.09; Si with Sn, 4.83 to 5.03; Ge with Sn, 1.56 to 1.65.
In S654, in a cell of 56 atoms: Si with Ge, 0.06 to 0.14; Si with Sn, 4.87 to 5.21; Ge with Sn, 1.65 to 1.78.

## Framework F1

Framework F1 was taken from state S1. In its cell of 56 atoms, Si and Ge share sites, which gives 1820 arrangements. With the shared sites taken as alike it has space group P-1, and 4 symmetry operations map the cell on itself. Symmetry leaves 476 distinct ones, and all were relaxed.

At 900 K, kT = 0.07756 eV. For F1, the 10 largest terms g exp(−ΔE/kT), with ΔE in eV for the cell of 56 atoms above its lowest ordering, and g the number of arrangements that an ordering stands for:
4 × exp(−0.0408/0.07756) = 2.365
4 × exp(−0.0417/0.07756) = 2.336
4 × exp(−0.0421/0.07756) = 2.324
4 × exp(−0.0430/0.07756) = 2.297
4 × exp(−0.0435/0.07756) = 2.284
4 × exp(−0.0451/0.07756) = 2.235
4 × exp(−0.0472/0.07756) = 2.178
4 × exp(−0.0484/0.07756) = 2.142
4 × exp(−0.0512/0.07756) = 2.067
4 × exp(−0.0516/0.07756) = 2.056
The other 466 orderings add 339.1.
Z = 361.4, so F = −kT ln Z = -0.4568 eV for the cell, or -8.16 meV/atom. The mean ΔE is 0.1114 eV, so S = ln Z + ⟨ΔE⟩/kT = 5.890 + 1.436 = 7.326 k for the cell, against ln 1820 = 7.507 k for a random arrangement.

The lowest ordering of F1:
P-1; a 4.993, b 8.276, c 19.715, α 95.0, β 92.6, γ 92.5
Si 2i 0.289 0.876 0.356
Si 2i 0.260 0.663 0.612
Si 2i 0.217 0.288 0.602
Si 2i 0.250 0.184 0.448
Si 2i 0.337 0.370 0.853
Si 2i 0.169 0.783 0.103
Sn 2i 0.690 0.588 0.744
Sn 2i 0.682 0.061 0.247
Ge 2i 0.257 0.158 0.107
Ge 2i 0.253 0.670 0.951
O 2i 0.008 0.774 0.599
O 2i 0.504 0.308 0.440
O 2i 0.327 0.002 0.424
O 2i 0.522 0.275 0.631
O 2i 0.171 0.199 0.526
O 2i 0.982 0.802 0.350
O 2i 0.154 0.476 0.601
O 2i 0.623 0.290 0.310
O 2i 0.640 0.038 0.710
O 2i 0.009 0.299 0.107
O 2i 0.508 0.822 0.954
O 2i 0.382 0.488 0.924
O 2i 0.471 0.781 0.136
O 2i 0.129 0.672 0.031
O 2i 0.032 0.293 0.846
O 2i 0.100 0.967 0.091
O 2i 0.597 0.804 0.811
O 2i 0.599 0.539 0.212
Si has 4 O at 1.58–1.64 Å; Sn has 3 O at 2.02–2.21 Å; Ge has 4 O at 1.72–1.74 Å.
Volume 14.46 Å³/atom. Energy 0.0 meV/atom.

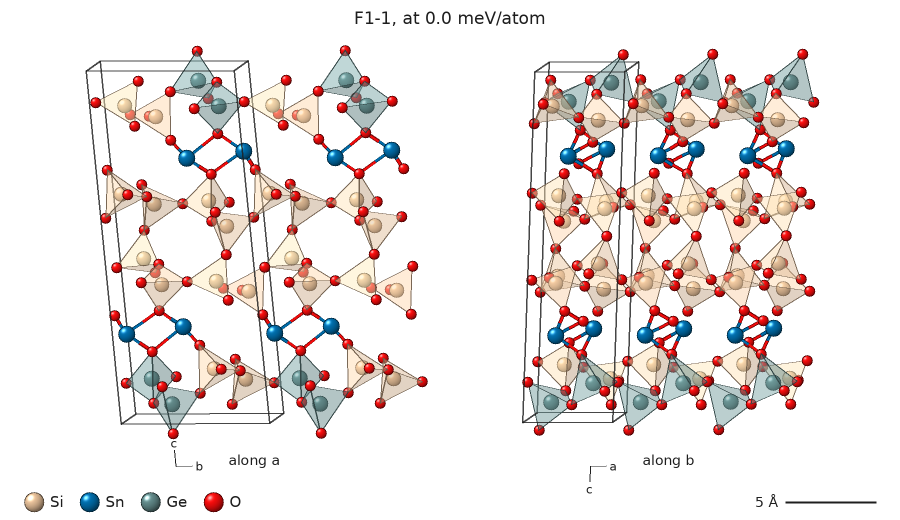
F1-1, at 0.0 meV/atom, seen along a (left) and along b (right), with its conventional cell outlined. Polyhedra are drawn round Si and Ge.

The special quasirandom structure of F1, relaxed:
P1; a 4.966, b 8.321, c 19.733, α 95.0, β 92.6, γ 92.6
Si 0.323 0.878 0.355
Si 0.254 0.660 0.611
Si 0.215 0.290 0.605
Si 0.810 0.720 0.399
Si 0.745 0.814 0.553
Si 0.279 0.376 0.851
Si 0.710 0.618 0.146
Si 0.256 0.162 0.110
Si 0.729 0.841 0.889
Si 0.771 0.216 0.897
Si 0.244 0.684 0.945
Si 0.747 0.316 0.051
Sn 0.669 0.571 0.745
Sn 0.301 0.429 0.253
Sn 0.681 0.081 0.244
Sn 0.303 0.920 0.756
Ge 0.709 0.125 0.650
Ge 0.745 0.346 0.390
Ge 0.262 0.182 0.451
Ge 0.216 0.782 0.101
O 0.001 0.773 0.601
O 0.514 0.335 0.453
O 0.390 0.000 0.423
O 0.528 0.293 0.632
O 0.150 0.186 0.533
O 0.837 0.805 0.476
O 0.994 0.207 0.394
O 0.489 0.689 0.558
O 0.658 0.993 0.577
O 0.506 0.723 0.367
O 0.009 0.815 0.353
O 0.042 0.201 0.659
O 0.141 0.475 0.599
O 0.900 0.536 0.400
O 0.588 0.297 0.310
O 0.378 0.703 0.688
O 0.629 0.037 0.722
O 0.384 0.957 0.287
O 0.011 0.279 0.097
O 0.502 0.810 0.943
O 0.326 0.508 0.917
O 0.549 0.779 0.131
O 0.152 0.682 0.022
O 0.818 0.305 0.973
O 0.990 0.734 0.898
O 0.498 0.188 0.060
O 0.663 0.495 0.077
O 0.464 0.226 0.868
O 0.969 0.305 0.848
O 0.026 0.680 0.156
O 0.131 0.979 0.097
O 0.833 0.028 0.898
O 0.595 0.790 0.813
O 0.372 0.205 0.188
O 0.621 0.536 0.211
O 0.351 0.453 0.783
Si has 4 O at 1.58–1.64 Å; Sn has 3 O at 2.02–2.22 Å; Ge has 4 O at 1.69–1.75 Å.
Volume 14.47 Å³/atom. Energy +2.8 meV/atom.

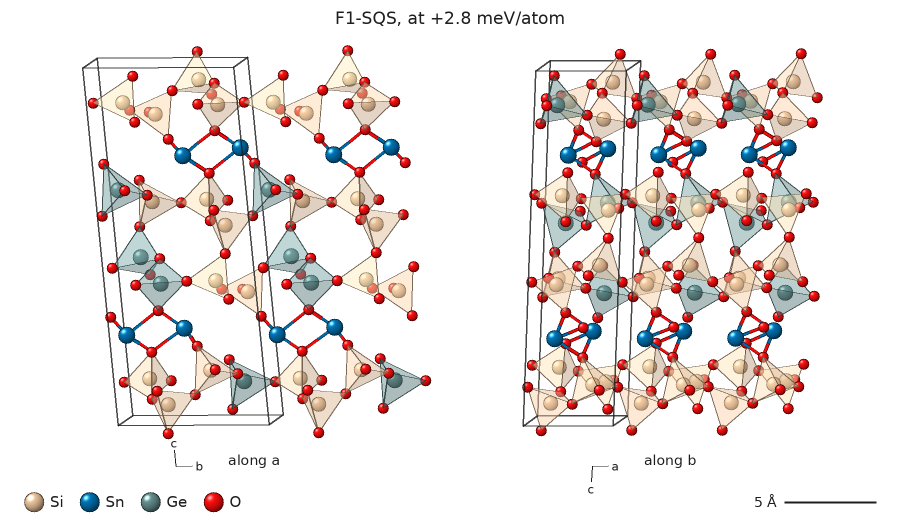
F1-SQS, at +2.8 meV/atom, seen along a (left) and along b (right), with its conventional cell outlined. Polyhedra are drawn round Si and Ge.

## Framework F2

Framework F2 was taken from state S44. In its cell of 56 atoms, Si and Ge share sites, which gives 1820 arrangements. With the shared sites taken as alike it has space group P-1, and 4 symmetry operations map the cell on itself. Symmetry leaves 476 distinct ones, and all were relaxed.

At 900 K, kT = 0.07756 eV. For F2, the 10 largest terms g exp(−ΔE/kT), with ΔE in eV for the cell of 56 atoms above its lowest ordering, and g the number of arrangements that an ordering stands for:
4 × exp(−0.0421/0.07756) = 2.324
4 × exp(−0.0471/0.07756) = 2.179
4 × exp(−0.0514/0.07756) = 2.062
4 × exp(−0.0529/0.07756) = 2.022
4 × exp(−0.0536/0.07756) = 2.004
4 × exp(−0.0563/0.07756) = 1.936
4 × exp(−0.0599/0.07756) = 1.849
4 × exp(−0.0600/0.07756) = 1.845
4 × exp(−0.0613/0.07756) = 1.814
4 × exp(−0.0634/0.07756) = 1.766
The other 466 orderings add 347.
Z = 366.8, so F = −kT ln Z = -0.4580 eV for the cell, or -8.18 meV/atom. The mean ΔE is 0.1144 eV, so S = ln Z + ⟨ΔE⟩/kT = 5.905 + 1.475 = 7.380 k for the cell, against ln 1820 = 7.507 k for a random arrangement.

The lowest ordering of F2:
P-1; a 9.585, b 9.863, c 11.158, α 87.5, β 68.5, γ 61.2
Si 2i 0.380 0.714 0.310
Si 2i 0.815 0.701 0.394
Si 2i 0.620 0.786 0.689
Si 2i 0.184 0.799 0.606
Si 2i 0.235 0.016 0.750
Si 2i 0.765 0.483 0.250
Sn 2i 0.811 0.149 0.989
Sn 2i 0.189 0.351 0.011
Ge 2i 0.794 0.953 0.747
Ge 2i 0.206 0.547 0.253
O 2i 0.092 0.030 0.890
O 2i 0.812 0.980 0.889
O 2i 0.318 0.698 0.463
O 2i 0.682 0.802 0.537
O 2i 0.733 0.810 0.756
O 2i 0.205 0.686 0.715
O 2i 0.231 0.928 0.634
O 2i 0.640 0.616 0.710
O 2i 0.795 0.814 0.285
O 2i 0.267 0.689 0.244
O 2i 0.769 0.572 0.366
O 2i 0.360 0.884 0.289
O 2i 0.990 0.883 0.612
O 2i 0.419 0.916 0.763
O 2i 0.010 0.618 0.388
O 2i 0.581 0.583 0.237
O 2i 0.908 0.469 0.110
O 2i 0.187 0.521 0.111
Si has 4 O at 1.61–1.62 Å; Sn has 3 O at 2.05–2.22 Å; Ge has 4 O at 1.70–1.75 Å.
Volume 15.16 Å³/atom. Energy +1.3 meV/atom.

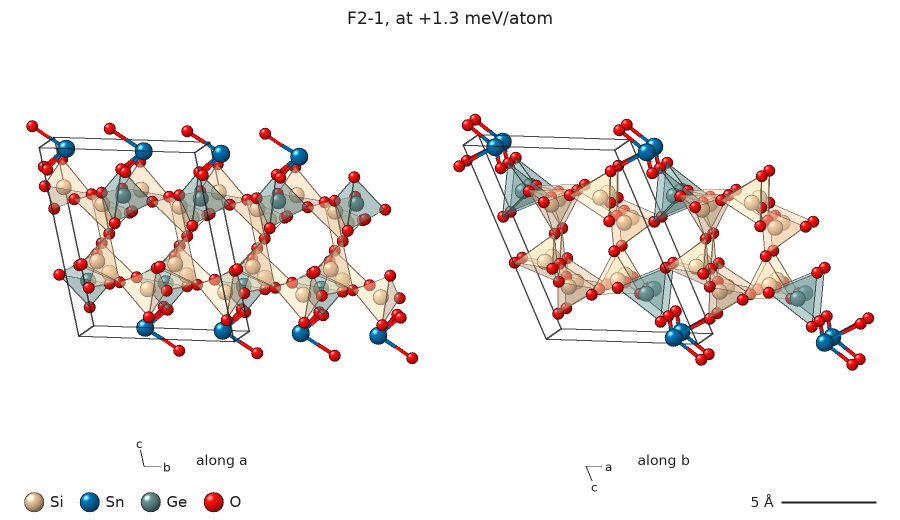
F2-1, at +1.3 meV/atom, seen along a (left) and along b (right), with its conventional cell outlined. Polyhedra are drawn round Si and Ge.

The special quasirandom structure of F2, relaxed:
P1; a 9.597, b 9.840, c 11.156, α 88.2, β 68.9, γ 61.3
Si 0.867 0.716 0.310
Si 0.314 0.698 0.394
Si 0.121 0.782 0.689
Si 0.292 0.949 0.742
Si 0.731 0.022 0.751
Si 0.250 0.492 0.248
Si 0.875 0.203 0.314
Si 0.304 0.212 0.389
Si 0.699 0.298 0.611
Si 0.309 0.457 0.747
Si 0.689 0.052 0.260
Si 0.263 0.982 0.249
Sn 0.309 0.145 0.982
Sn 0.677 0.342 0.013
Sn 0.304 0.657 0.993
Sn 0.683 0.856 0.014
Ge 0.675 0.806 0.608
Ge 0.702 0.535 0.254
Ge 0.136 0.289 0.691
Ge 0.744 0.519 0.758
O 0.589 0.039 0.893
O 0.325 0.976 0.867
O 0.825 0.689 0.459
O 0.183 0.800 0.538
O 0.214 0.830 0.761
O 0.712 0.703 0.732
O 0.703 0.963 0.633
O 0.169 0.604 0.705
O 0.304 0.810 0.285
O 0.758 0.681 0.246
O 0.255 0.578 0.365
O 0.820 0.895 0.300
O 0.472 0.869 0.612
O 0.915 0.897 0.758
O 0.507 0.602 0.389
O 0.071 0.599 0.230
O 0.397 0.472 0.109
O 0.683 0.508 0.113
O 0.583 0.525 0.898
O 0.298 0.498 0.887
O 0.812 0.194 0.467
O 0.173 0.317 0.532
O 0.272 0.311 0.746
O 0.724 0.186 0.720
O 0.768 0.416 0.622
O 0.155 0.107 0.709
O 0.273 0.324 0.281
O 0.762 0.173 0.251
O 0.263 0.077 0.363
O 0.857 0.372 0.288
O 0.498 0.398 0.634
O 0.927 0.423 0.794
O 0.500 0.133 0.379
O 0.076 0.071 0.240
O 0.400 0.970 0.107
O 0.676 0.020 0.127
Si has 4 O at 1.58–1.64 Å; Sn has 3 O at 2.03–2.25 Å; Ge has 4 O at 1.70–1.75 Å.
Volume 15.17 Å³/atom. Energy +4.5 meV/atom.

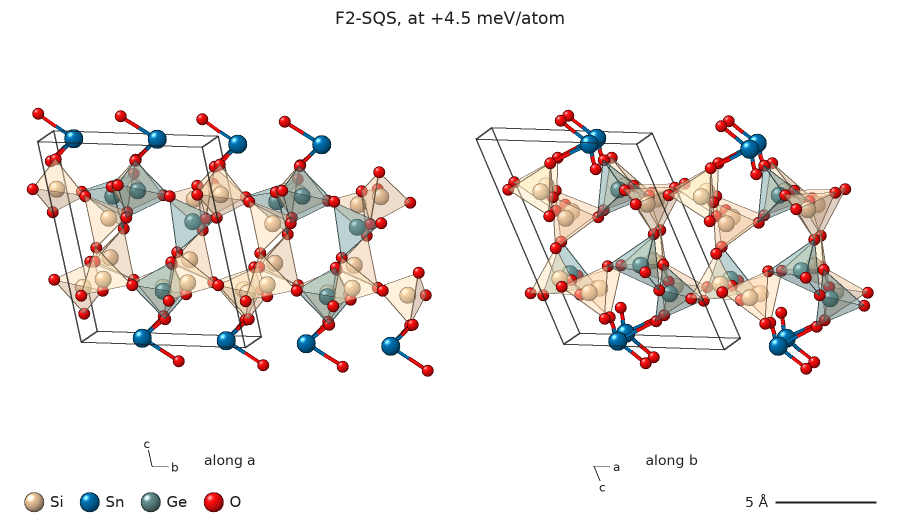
F2-SQS, at +4.5 meV/atom, seen along a (left) and along b (right), with its conventional cell outlined. Polyhedra are drawn round Si and Ge.

## Framework F3

Framework F3 was taken from state S654. In its cell of 56 atoms, Si and Ge share sites, which gives 1820 arrangements. With the shared sites taken as alike it has space group P1, and 2 symmetry operations map the cell on itself. Symmetry leaves 924 distinct ones, and all were relaxed.

At 900 K, kT = 0.07756 eV. For F3, the 10 largest terms g exp(−ΔE/kT), with ΔE in eV for the cell of 56 atoms above its lowest ordering, and g the number of arrangements that an ordering stands for:
2 × exp(−0.0426/0.07756) = 1.155
2 × exp(−0.0441/0.07756) = 1.133
2 × exp(−0.0476/0.07756) = 1.083
1 × exp(−0.0000/0.07756) = 1
2 × exp(−0.0567/0.07756) = 0.9624
2 × exp(−0.0577/0.07756) = 0.9507
2 × exp(−0.0611/0.07756) = 0.9097
2 × exp(−0.0632/0.07756) = 0.8857
2 × exp(−0.0643/0.07756) = 0.873
2 × exp(−0.0647/0.07756) = 0.868
The other 914 orderings add 231.7.
Z = 241.5, so F = −kT ln Z = -0.4255 eV for the cell, or -7.60 meV/atom. The mean ΔE is 0.1411 eV, so S = ln Z + ⟨ΔE⟩/kT = 5.487 + 1.819 = 7.306 k for the cell, against ln 1820 = 7.507 k for a random arrangement.

The lowest ordering of F3:
P1; a 4.937, b 8.480, c 11.046, α 69.2, β 88.2, γ 88.5
Si 0.746 0.939 0.748
Si 0.211 0.029 0.266
Si 0.262 0.488 0.761
Si 0.704 0.803 0.324
Si 0.241 0.166 0.697
Si 0.768 0.681 0.620
Sn 0.143 0.682 0.994
Sn 0.895 0.289 0.017
Ge 0.742 0.481 0.253
Ge 0.238 0.279 0.400
O 0.396 0.446 0.280
O 0.068 0.598 0.645
O 0.762 0.865 0.631
O 0.906 0.957 0.296
O 0.679 0.696 0.477
O 0.334 0.273 0.550
O 0.566 0.557 0.727
O 0.893 0.323 0.381
O 0.306 0.085 0.385
O 0.934 0.105 0.704
O 0.436 0.003 0.760
O 0.412 0.875 0.267
O 0.819 0.681 0.249
O 0.257 0.290 0.779
O 0.157 0.494 0.899
O 0.856 0.483 0.103
O 0.215 0.187 0.134
O 0.828 0.800 0.881
Si has 4 O at 1.58–1.63 Å; Sn has 3 O at 2.02–2.21 Å; Ge has 4 O at 1.72–1.74 Å.
Volume 15.43 Å³/atom. Energy +3.1 meV/atom.

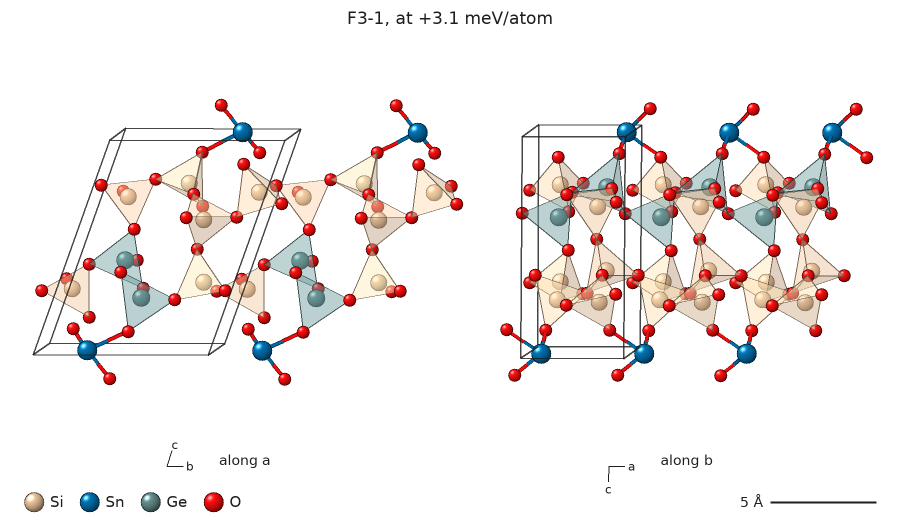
F3-1, at +3.1 meV/atom, seen along a (left) and along b (right), with its conventional cell outlined. Polyhedra are drawn round Si and Ge.

The special quasirandom structure of F3, relaxed:
P1; a 9.677, b 9.883, c 11.339, α 89.1, β 68.4, γ 60.7
Si 0.699 0.248 0.262
Si 0.263 0.752 0.255
Si 0.678 0.052 0.620
Si 0.314 0.474 0.392
Si 0.326 0.713 0.750
Si 0.711 0.729 0.262
Si 0.265 0.247 0.259
Si 0.754 0.251 0.759
Si 0.877 0.395 0.328
Si 0.147 0.036 0.691
Si 0.720 0.527 0.621
Si 0.331 0.959 0.395
Sn 0.318 0.911 0.000
Sn 0.687 0.585 0.016
Sn 0.322 0.414 0.001
Sn 0.690 0.098 0.019
Ge 0.292 0.229 0.757
Ge 0.749 0.767 0.762
Ge 0.868 0.908 0.322
Ge 0.141 0.564 0.695
O 0.279 0.588 0.290
O 0.807 0.628 0.634
O 0.488 0.166 0.622
O 0.726 0.076 0.288
O 0.814 0.925 0.486
O 0.192 0.582 0.535
O 0.655 0.958 0.737
O 0.283 0.833 0.365
O 0.515 0.387 0.372
O 0.198 0.856 0.701
O 0.282 0.573 0.750
O 0.867 0.750 0.262
O 0.079 0.869 0.246
O 0.933 0.723 0.785
O 0.601 0.765 0.905
O 0.406 0.724 0.112
O 0.699 0.260 0.121
O 0.300 0.262 0.900
O 0.303 0.078 0.295
O 0.754 0.158 0.643
O 0.522 0.647 0.641
O 0.753 0.557 0.296
O 0.833 0.413 0.480
O 0.205 0.056 0.542
O 0.720 0.422 0.731
O 0.265 0.345 0.372
O 0.531 0.867 0.378
O 0.137 0.393 0.723
O 0.241 0.082 0.761
O 0.851 0.260 0.281
O 0.079 0.342 0.250
O 0.939 0.149 0.768
O 0.608 0.270 0.899
O 0.406 0.231 0.118
O 0.694 0.739 0.128
O 0.306 0.760 0.891
Si has 4 O at 1.58–1.64 Å; Sn has 3 O at 2.02–2.23 Å; Ge has 4 O at 1.70–1.75 Å.
Volume 15.38 Å³/atom. Energy +6.6 meV/atom.

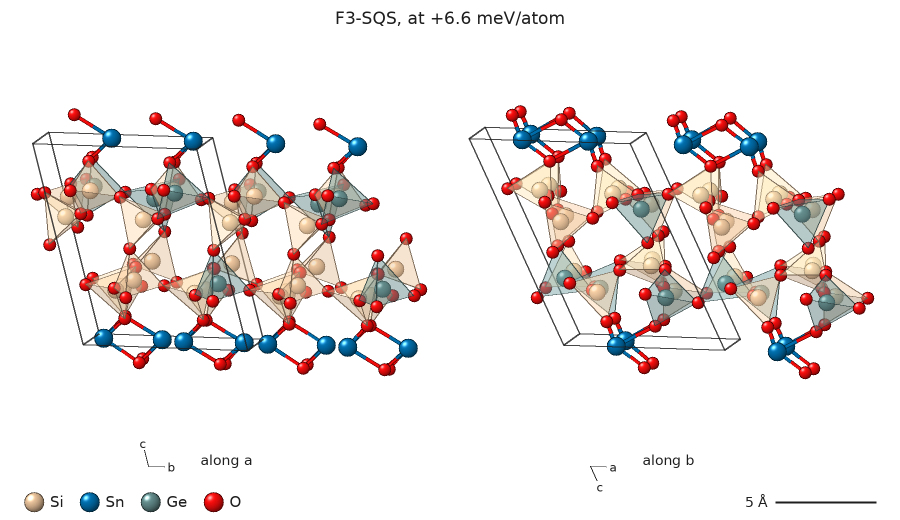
F3-SQS, at +6.6 meV/atom, seen along a (left) and along b (right), with its conventional cell outlined. Polyhedra are drawn round Si and Ge.

## Competing phases

51 phases of these elements were relaxed in the same potential. They are known or predicted structures, some with an element swapped. The lowest mixture of them with the composition Si3SnGeO9, by shares of the atoms, with formation energies in eV per atom:
0.2143 of GeO2 (P42/mnm), -1.9673
0.6429 of SiO2 (P3121), -3.1489
0.1071 of SnO2 (P42/mnm), -1.9610
0.0357 of Sn (Fd-3m), 0.0000
The mixture's formation energy is -2.6559 and that of the lowest state of Si3SnGeO9 is -2.6158 eV per atom, so the crystal lies 40.2 meV/atom above the mixture at 0 K, without zero-point energy. At 0 K in this potential, Si3SnGeO9 is unstable against decomposition into GeO2, SiO2, SnO2 and Sn. A competing phase that the list lacks would raise that height.

Other phases, with the space group that each started in, its formation energy in eV per atom and its height in meV per atom above that mixture's plane:
SiO2 (C2/c) -3.147, +2
SnGeO3 (R-3) -1.765, +3
SiO2 (I-42d) -3.139, +10
SnO2 (Pbcn) -1.950, +11
GeO2 (Pbcn) -1.948, +19
Ge (Fd-3m) 0.000, +19
Sn7Ge (P-43m) 0.018, +21
Ge (P63/mmc) 0.008, +27
SnGe (F-43m) 0.018, +27
Sn5O6 (P21/c) -1.571, +33
Sn (I41/amd) 0.037, +36
Ge (P63/mmc) 0.018, +37
SnO (P4/nmm) -1.431, +40
SnO (Cmce) -1.431, +40
SnGe (P63mc) 0.032, +42
Sn3O4 (P42/mbc) -1.638, +43
Sn3O4 (Pbam) -1.638, +43
SiSnO3 (P2/c) -2.433, +44
Si2GeO6 (C2/c) -2.708, +47
SnO (Pca21) -1.421, +49
SnGe (P21) 0.041, +50
SiSn6O8 (P63mc) -1.754, +52
SiGeO4 (I-4) -2.503, +55
Si2SnO6 (C2/c) -2.695, +58
GeO2 (P3121) -1.906, +62
Sn (Pm-3n) 0.063, +63
Sn2O3 (R-3) -1.689, +76
Sn (I4/mmm) 0.085, +85
SiGe15 (Pmm2) 0.003, +243
SiGe9 (R3m) 0.005, +379
SiGe (P21) 0.010, +1801
SiGe (F-43m) 0.018, +1809
SiGe (P63mc) 0.033, +1824
Si25Ge7 (P1) 0.006, +2794
Si13Ge3 (P1) 0.005, +2904
O2 (C2/m) 0.000, +2942
O2 (P41212) 0.000, +2942
Si5Ge (P3m1) 0.008, +2980
Si7Ge (P-43m) 0.004, +3124
Si (Fd-3m) 0.000, +3564
Si (P63/mmc) 0.014, +3578
Si (P63/mmc) 0.103, +3667

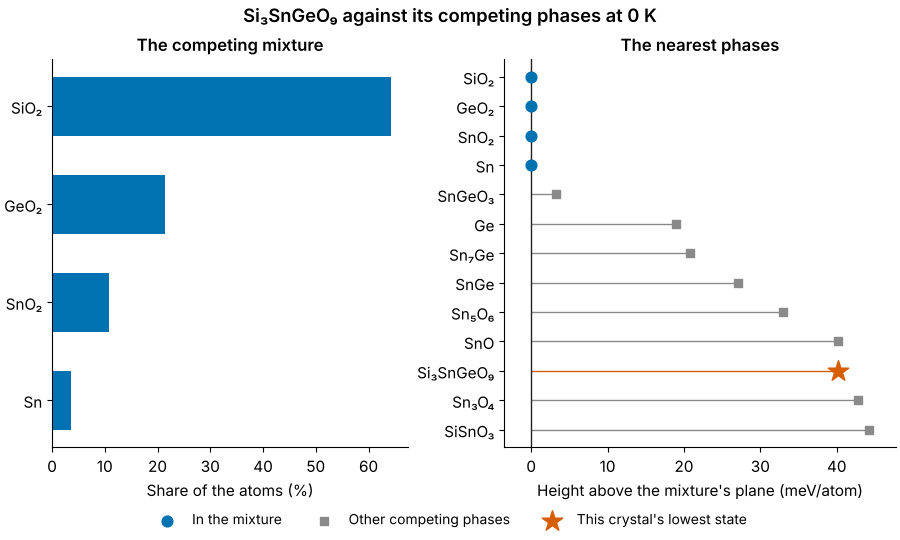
At 0 K the lowest state of Si3SnGeO9 lies 40.2 meV/atom above the lowest mixture of the competing phases that were tried, which by shares of the atoms is 64% SiO2, 21% GeO2, 11% SnO2 and 3.6% Sn. On the right, the lowest form of each nearby phase is set against a plane through the mixture's energies.

## The polymorphs against temperature

A polymorph is one ordered structure, or one framework with all its orderings, and states of nearly the same structure count as one. Its free energy is its static energy, with the free energy of its own orderings if it has any, plus harmonic vibrations, which for a framework are interpolated between those of up to three orderings. The symmetry copies of a framework's lowest ordering don't count as entropy in it, though some may remain where its symmetry wasn't found. Polymorphs don't mix: at each temperature the crystal takes the one of lowest free energy. The harmonic estimate flatters floppy frameworks, above all when hot, and knows nothing of melting. Orderings are worked out for only a few frameworks at most, so any other polymorph has no entropy of mixing, and its free energy is an upper bound.

The polymorphs in order of free energy at 300 K, with the space group (at a tolerance of its own, so it can differ from the other tables') and the volume in Å³/atom of the lowest state, and the energy in meV per atom above the products: static, and then the free energy at 100, 300, 600 and 900 K:
F1, P-1, 14.46: +40.2; +36.8, +31.6, +22.5, +13.2 (orderings of one framework)
F2, P-1, 15.16: +41.4; +37.6, +31.8, +21.5, +11.1 (orderings of one framework)
F3, P1, 15.43: +43.2; +39.6, +33.9, +23.5, +12.8 (orderings of one framework)
S724, P-1, 15.66: +44.8; +40.8, +35.9, +27.8, +19.8
S689, P1, 15.40: +43.8; +40.2, +36.0, +29.0, +22.1
S734, P1, 15.58: +45.3; +41.3, +36.4, +28.4, +20.4
S756, P1, 15.59: +46.1; +42.2, +37.5, +29.9, +22.2
S738, P-1, 15.31: +45.5; +41.9, +37.6, +30.7, +23.8 (its lowest state is S737)
S768, P1, 15.62: +46.4; +42.5, +37.6, +29.8, +21.9
S749, P1, 15.51: +45.8; +42.0, +37.7, +30.0, +22.2
S736, P21, 14.99: +45.5; +41.8, +37.7, +31.1, +24.5
S767, P-1, 15.38: +46.4; +42.5, +37.9, +30.3, +22.7 (its lowest state is S766)
S748, P1, 15.32: +45.8; +42.1, +37.9, +30.7, +23.4
S787, P1, 15.58: +47.0; +43.1, +38.5, +31.0, +23.4
S744, P1, 14.79: +45.7; +42.4, +38.9, +33.2, +27.6
S1131, P-1, 13.75: +64.8; +61.1, +57.9, +52.4, +46.9
S1242, P-1, 16.36: +67.8; +64.8, +61.5, +56.3, +51.2
S2033, C2, 11.45: +75.0; +72.1, +72.2, +72.4, +72.4

Would Si3SnGeO9 split into other compounds? At each temperature in K, its lowest polymorph, that polymorph's free energy in meV per atom above the products', so that it splits where this is positive, and the reaction:
0 (static): S1, +40.2; 2 Si3SnGeO9 → 2 GeO2 + 6 SiO2 + SnO2 + Sn
100: F1, +36.8; Si3SnGeO9 → 3 SiO2 + SnGeO3
200: F1, +34.5; Si3SnGeO9 → 3 SiO2 + SnGeO3
300: F1, +31.6; Si3SnGeO9 → 3 SiO2 + SnGeO3
450: F2, +26.7; Si3SnGeO9 → 3 SiO2 + SnGeO3
600: F2, +21.5; Si3SnGeO9 → 3 SiO2 + SnGeO3
750: F2, +16.3; Si3SnGeO9 → 3 SiO2 + SnGeO3
900: F2, +11.1; Si3SnGeO9 → 3 SiO2 + SnGeO3

In this potential, at 100, 200, 300, 450, 600, 750 and 900 K Si3SnGeO9 is unstable, and would split into SiO2 and SnGeO3. The products are the lowest mixture of the competing phases at each temperature, as ordered harmonic solids or ideal gases at 1 bar. There are no liquids, so a temperature at which a gas appears is rough. They form no solid solutions, which flatters a hot crystal. Nothing here says how fast it would split.

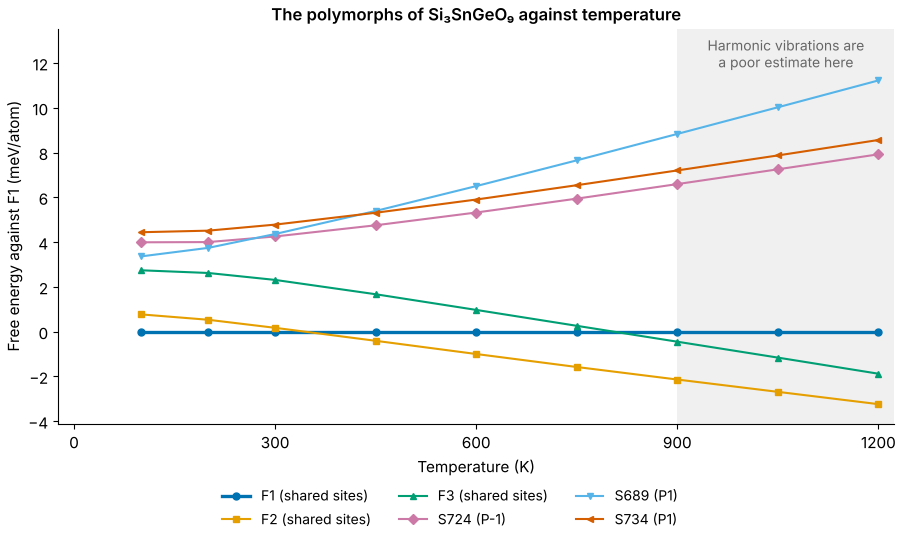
The free energies of the 6 polymorphs that come nearest to the lowest at some temperature up to 900 K, each with harmonic vibrations and any orderings of its own. The lowest is F1 from 100 to 300 K and F2 from 450 to 900 K. The next is F2 at 300 K, 0.2 meV/atom higher, and F3 at 900 K, 1.7 meV/atom higher.

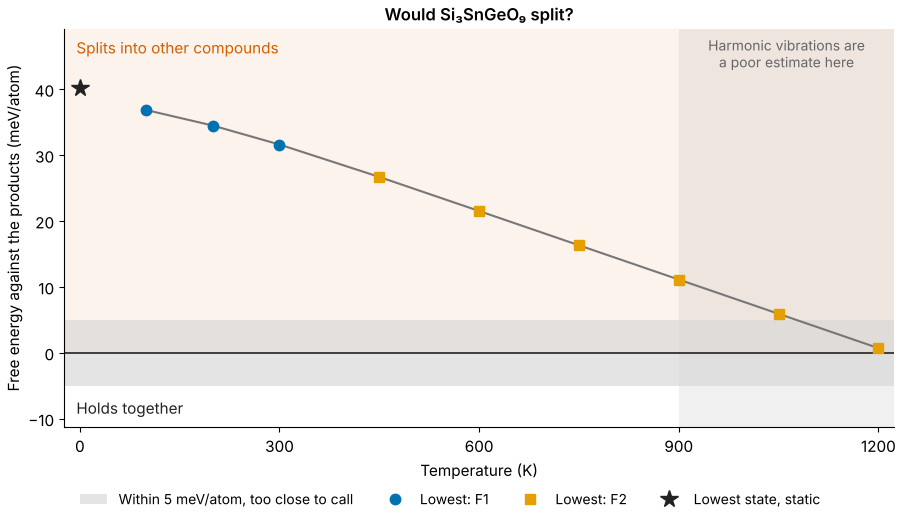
The free energy of the lowest polymorph against the lowest products at each temperature, in the learned potential with harmonic vibrations on both sides. It lies at +31.6 meV/atom at 300 K and +11.1 at 900 K. The products are SiO2 and SnGeO3 at 300 K, and the same at 900 K. They form no solid solutions, and nothing is allowed to melt.
